# Photoelasticity: K3CrB2O6, polymorph S2

The nominal charges in K3CrB2O6 are K +1, Cr +3, B +3 and O -2.

The modes are from r²SCAN+rVV10 with a Hubbard U of 3.67 eV on Cr, and the response to a field from HSE06, in our DFT code. The log of the vibrations tells of the spins and the U.

A strain changes the refractive indices. The photoelastic tensor p is the slope of the inverse of ε∞ against the strain.

The relaxed cell was strained in each of the six ways, in both senses, with the atoms held at their fractional places. The stress in GPa, positive in tension, and the forces in eV/Å are from r²SCAN+rVV10 with a Hubbard U of 3.67 eV on Cr on a mesh of 5×5×3 k-points. ε∞ is from HSE06 on a mesh of 3×3×2. Shears are engineering strains, and tensors are listed as xx, yy, zz, yz, xz and xy. Our DFT code returned:

```
strain xx +1%
stress 1.9053 0.7349 0.6386 0.0000 -0.0050 0.0000
ε∞ 2.546770 2.971478 2.634738 0.000000 0.010531 0.000000
B1 0.00698 -0.08501 -0.05446
B2 0.00698 0.08501 -0.05446
B3 -0.07326 -0.09947 -0.02340
B4 -0.07325 0.09947 -0.02340
O1 -0.20830 -0.11645 -0.10738
O2 0.24934 0.01807 0.15618
O3 -0.03925 -0.00050 0.00648
O4 -0.03925 0.00050 0.00648
O5 0.24935 -0.01807 0.15618
O6 -0.20830 0.11645 -0.10738
O7 0.32661 -0.12919 -0.11623
O8 -0.26626 0.00118 0.14172
O9 -0.00187 -0.02791 0.01234
O10 -0.00186 0.02791 0.01234
O11 -0.26626 -0.00118 0.14172
O12 0.32661 0.12920 -0.11623
K1 0.00865 0.01014 0.00185
K2 -0.00212 -0.00790 0.00059
K3 -0.00212 0.00789 0.00059
K4 -0.01100 0.00437 -0.01338
K5 0.00865 -0.01014 0.00185
K6 -0.01100 -0.00438 -0.01338
Cr1 0.01047 -0.00204 -0.00429
Cr2 0.01047 0.00203 -0.00429

strain xx -1%
stress -2.0081 -0.7817 -0.6750 0.0000 0.0110 0.0000
ε∞ 2.553982 2.991886 2.651184 0.000000 0.010631 0.000000
B1 -0.00843 0.09149 0.05684
B2 -0.00843 -0.09149 0.05685
B3 0.08630 0.11005 0.02254
B4 0.08631 -0.11005 0.02253
O1 0.21541 0.12061 0.11520
O2 -0.25722 -0.01875 -0.16686
O3 0.04011 0.00040 -0.00702
O4 0.04011 -0.00040 -0.00702
O5 -0.25722 0.01875 -0.16686
O6 0.21541 -0.12061 0.11520
O7 -0.34371 0.13883 0.12405
O8 0.27735 -0.00138 -0.14944
O9 0.00005 0.02833 -0.01418
O10 0.00005 -0.02832 -0.01418
O11 0.27736 0.00138 -0.14944
O12 -0.34371 -0.13883 0.12405
K1 -0.00817 -0.01169 -0.00154
K2 0.00251 0.01008 -0.00128
K3 0.00251 -0.01008 -0.00128
K4 0.01103 -0.00342 0.01559
K5 -0.00817 0.01169 -0.00155
K6 0.01103 0.00342 0.01559
Cr1 -0.01525 0.00260 0.00610
Cr2 -0.01524 -0.00261 0.00611

strain yy +1%
stress 0.7262 2.8849 0.6747 0.0000 0.0166 0.0000
ε∞ 2.544199 2.996738 2.640527 0.000000 0.011146 0.000000
B1 0.06388 0.10400 0.05625
B2 0.06388 -0.10400 0.05625
B3 0.01549 0.07663 0.03065
B4 0.01549 -0.07663 0.03065
O1 -0.12435 -0.18034 -0.01023
O2 0.06815 0.01708 0.05405
O3 -0.01193 -0.35363 -0.16318
O4 -0.01193 0.35363 -0.16318
O5 0.06815 -0.01707 0.05405
O6 -0.12435 0.18033 -0.01023
O7 0.11124 -0.05130 -0.01804
O8 -0.07283 -0.04436 0.08923
O9 -0.07333 -0.35885 -0.14793
O10 -0.07333 0.35885 -0.14793
O11 -0.07283 0.04435 0.08923
O12 0.11125 0.05130 -0.01804
K1 0.01745 0.01017 0.02455
K2 0.00983 0.00350 0.00525
K3 0.00983 -0.00350 0.00525
K4 -0.00604 0.00612 -0.01108
K5 0.01745 -0.01017 0.02455
K6 -0.00603 -0.00612 -0.01108
Cr1 0.00243 0.03866 0.09049
Cr2 0.00242 -0.03865 0.09049

strain yy -1%
stress -0.7906 -3.0346 -0.7233 0.0000 -0.0167 0.0000
ε∞ 2.556517 2.967339 2.645551 0.000000 0.009996 0.000000
B1 -0.07159 -0.12503 -0.07092
B2 -0.07160 0.12504 -0.07092
B3 -0.01806 -0.10047 -0.04059
B4 -0.01806 0.10047 -0.04059
O1 0.13559 0.18665 0.01373
O2 -0.07270 -0.02213 -0.05545
O3 0.01375 0.38133 0.17841
O4 0.01375 -0.38133 0.17842
O5 -0.07269 0.02213 -0.05545
O6 0.13559 -0.18666 0.01373
O7 -0.11817 0.04701 0.02191
O8 0.08049 0.04243 -0.09086
O9 0.08176 0.38651 0.16174
O10 0.08176 -0.38651 0.16173
O11 0.08050 -0.04244 -0.09086
O12 -0.11816 -0.04701 0.02191
K1 -0.01790 -0.00958 -0.02576
K2 -0.01142 -0.00497 -0.00634
K3 -0.01142 0.00497 -0.00634
K4 0.00507 -0.00580 0.01149
K5 -0.01790 0.00958 -0.02576
K6 0.00507 0.00580 0.01149
Cr1 -0.00683 -0.04363 -0.09735
Cr2 -0.00684 0.04363 -0.09736

strain zz +1%
stress 0.6352 0.6833 1.4724 0.0000 0.0842 0.0000
ε∞ 2.541684 2.974573 2.640039 0.000000 0.010129 0.000000
B1 -0.04390 -0.01912 -0.04328
B2 -0.04390 0.01911 -0.04327
B3 0.05276 -0.00115 -0.03815
B4 0.05275 0.00114 -0.03815
O1 -0.05013 0.00755 -0.11381
O2 0.12196 -0.05625 0.07861
O3 -0.06086 -0.04552 0.00446
O4 -0.06086 0.04552 0.00446
O5 0.12196 0.05625 0.07861
O6 -0.05013 -0.00755 -0.11380
O7 0.04524 0.05303 -0.04710
O8 -0.09254 -0.06022 0.07580
O9 0.05155 -0.04913 0.05396
O10 0.05155 0.04913 0.05396
O11 -0.09254 0.06022 0.07581
O12 0.04524 -0.05302 -0.04710
K1 -0.02390 0.01029 -0.00966
K2 0.01031 0.01134 -0.00588
K3 0.01031 -0.01134 -0.00588
K4 -0.00592 0.01860 0.00849
K5 -0.02391 -0.01029 -0.00966
K6 -0.00592 -0.01860 0.00849
Cr1 -0.00455 -0.00820 0.03654
Cr2 -0.00455 0.00819 0.03654

strain zz -1%
stress -0.6784 -0.7142 -1.5704 0.0000 -0.1005 0.0000
ε∞ 2.558918 2.988743 2.646199 0.000000 0.011063 0.000000
B1 0.04856 0.01918 0.04436
B2 0.04856 -0.01918 0.04436
B3 -0.05549 0.00118 0.03915
B4 -0.05549 -0.00118 0.03914
O1 0.05430 -0.01334 0.12105
O2 -0.12610 0.05949 -0.07843
O3 0.06365 0.04707 -0.00713
O4 0.06365 -0.04707 -0.00713
O5 -0.12609 -0.05948 -0.07843
O6 0.05431 0.01335 0.12105
O7 -0.04684 -0.05847 0.04442
O8 0.09650 0.06239 -0.07303
O9 -0.05675 0.04772 -0.06209
O10 -0.05675 -0.04771 -0.06209
O11 0.09651 -0.06238 -0.07303
O12 -0.04684 0.05848 0.04442
K1 0.02543 -0.01247 0.01217
K2 -0.01110 -0.01318 0.00618
K3 -0.01110 0.01317 0.00618
K4 0.00599 -0.01910 -0.01033
K5 0.02543 0.01247 0.01216
K6 0.00598 0.01909 -0.01032
Cr1 0.00185 0.00893 -0.03631
Cr2 0.00186 -0.00894 -0.03631

strain yz +2%
stress -0.0252 -0.0498 -0.0278 1.5925 0.0004 0.0090
ε∞ 2.550404 2.981869 2.643219 0.010975 0.010636 0.001417
B1 -0.06600 0.10711 -0.03464
B2 0.06753 0.12296 0.03262
B3 0.12246 0.06317 -0.02133
B4 -0.13202 0.07291 0.02342
O1 -0.04469 -0.07973 0.00225
O2 -0.06762 0.15820 -0.08295
O3 -0.09744 -0.30699 -0.11790
O4 0.10768 -0.32312 0.12241
O5 0.05965 0.15569 0.07783
O6 0.05108 -0.06832 0.00928
O7 0.00204 -0.08820 0.08691
O8 0.10628 0.22537 -0.12165
O9 0.02298 -0.28905 -0.11704
O10 -0.02697 -0.30548 0.11439
O11 -0.09674 0.21426 0.11593
O12 -0.00761 -0.07528 -0.07836
K1 0.01106 0.06051 0.02057
K2 0.03219 0.01067 0.02666
K3 -0.03263 0.01073 -0.02498
K4 0.02579 -0.02718 0.03631
K5 -0.00948 0.05791 -0.02046
K6 -0.02559 -0.02437 -0.03850
Cr1 0.00092 0.16567 -0.02841
Cr2 -0.00286 0.16258 0.01763

strain yz -2%
stress -0.0252 -0.0498 -0.0278 -1.5925 0.0004 -0.0090
ε∞ 2.550435 2.981902 2.643236 -0.011116 0.010557 0.000007
B1 0.06753 -0.12296 0.03262
B2 -0.06601 -0.10711 -0.03464
B3 -0.13201 -0.07291 0.02342
B4 0.12246 -0.06317 -0.02133
O1 0.05108 0.06832 0.00928
O2 0.05965 -0.15568 0.07784
O3 0.10768 0.32312 0.12241
O4 -0.09744 0.30699 -0.11790
O5 -0.06761 -0.15819 -0.08295
O6 -0.04468 0.07973 0.00225
O7 -0.00761 0.07529 -0.07836
O8 -0.09674 -0.21425 0.11593
O9 -0.02697 0.30548 0.11440
O10 0.02298 0.28905 -0.11704
O11 0.10628 -0.22537 -0.12165
O12 0.00204 0.08821 0.08691
K1 -0.00948 -0.05792 -0.02046
K2 -0.03263 -0.01074 -0.02498
K3 0.03219 -0.01068 0.02666
K4 -0.02559 0.02437 -0.03850
K5 0.01106 -0.06051 0.02057
K6 0.02579 0.02718 0.03631
Cr1 -0.00286 -0.16259 0.01763
Cr2 0.00092 -0.16568 -0.02841

strain xz +2%
stress -0.0541 0.0157 0.1559 0.0000 1.5122 0.0000
ε∞ 2.550852 2.983941 2.643072 0.000000 0.015831 0.000000
B1 -0.09772 -0.07300 -0.08034
B2 -0.09772 0.07299 -0.08033
B3 -0.04501 0.12569 0.10773
B4 -0.04502 -0.12569 0.10774
O1 -0.25810 -0.03562 -0.14153
O2 0.31446 -0.10384 0.29986
O3 0.01668 -0.10084 -0.13259
O4 0.01669 0.10085 -0.13259
O5 0.31446 0.10385 0.29986
O6 -0.25809 0.03562 -0.14153
O7 -0.27365 -0.02248 0.13830
O8 0.31211 0.14992 -0.24043
O9 0.02432 0.01905 0.10057
O10 0.02432 -0.01905 0.10057
O11 0.31211 -0.14991 -0.24043
O12 -0.27365 0.02248 0.13830
K1 0.00953 0.01629 -0.04954
K2 0.00318 0.03525 0.01804
K3 0.00318 -0.03525 0.01804
K4 -0.01884 0.03961 -0.01157
K5 0.00953 -0.01629 -0.04954
K6 -0.01884 -0.03962 -0.01157
Cr1 0.01302 0.07399 -0.00852
Cr2 0.01303 -0.07400 -0.00851

strain xz -2%
stress -0.0227 -0.0510 -0.2133 0.0000 -1.5324 0.0000
ε∞ 2.550144 2.979791 2.643439 0.000000 0.005380 0.000000
B1 0.11838 0.08165 0.09594
B2 0.11838 -0.08165 0.09594
B3 0.03397 -0.11644 -0.09700
B4 0.03397 0.11644 -0.09699
O1 0.27020 0.03248 0.14950
O2 -0.34303 0.11258 -0.32031
O3 -0.01216 0.09948 0.12965
O4 -0.01216 -0.09948 0.12965
O5 -0.34303 -0.11257 -0.32031
O6 0.27021 -0.03247 0.14950
O7 0.26328 0.01954 -0.13599
O8 -0.29206 -0.13931 0.22836
O9 -0.03028 -0.02136 -0.10893
O10 -0.03027 0.02136 -0.10893
O11 -0.29206 0.13931 0.22836
O12 0.26328 -0.01953 -0.13599
K1 -0.00580 -0.01469 0.04907
K2 -0.00390 -0.03566 -0.01941
K3 -0.00390 0.03565 -0.01941
K4 0.01760 -0.04067 0.01156
K5 -0.00580 0.01469 0.04907
K6 0.01760 0.04067 0.01156
Cr1 -0.01620 -0.07166 0.01757
Cr2 -0.01620 0.07165 0.01757

strain xy +2%
stress -0.0647 -0.0639 -0.0228 0.0092 0.0022 1.8836
ε∞ 2.550436 2.981931 2.643031 0.001615 0.010586 0.007159
B1 -0.19256 0.16017 -0.07193
B2 0.17582 0.13558 0.06891
B3 -0.21243 0.02482 0.12187
B4 0.22944 0.00913 -0.12044
O1 -0.23055 -0.30267 -0.00334
O2 0.02645 0.20039 -0.11638
O3 -0.03707 -0.05329 -0.11205
O4 0.04355 -0.05036 0.11207
O5 -0.03800 0.20930 0.10916
O6 0.25039 -0.32360 0.01470
O7 -0.25538 0.32646 -0.04157
O8 0.00556 -0.23181 0.14117
O9 -0.10150 -0.14214 0.02554
O10 0.10420 -0.14657 -0.02468
O11 0.01252 -0.22338 -0.15028
O12 0.23321 0.31215 0.04943
K1 0.02119 0.02744 0.00314
K2 -0.01856 0.02320 0.02774
K3 0.01824 0.02453 -0.02890
K4 0.00615 -0.01594 0.02993
K5 -0.02570 0.03025 -0.00529
K6 -0.00666 -0.01740 -0.02689
Cr1 0.00970 0.01132 -0.00151
Cr2 -0.01800 0.01242 -0.00039

strain xy -2%
stress -0.0647 -0.0638 -0.0228 -0.0091 0.0022 -1.8836
ε∞ 2.550432 2.981956 2.643022 -0.001757 0.010588 -0.005732
B1 0.17582 -0.13558 0.06891
B2 -0.19256 -0.16016 -0.07192
B3 0.22943 -0.00913 -0.12044
B4 -0.21243 -0.02482 0.12187
O1 0.25038 0.32360 0.01469
O2 -0.03800 -0.20930 0.10916
O3 0.04355 0.05036 0.11207
O4 -0.03707 0.05329 -0.11205
O5 0.02645 -0.20039 -0.11638
O6 -0.23055 0.30266 -0.00333
O7 0.23321 -0.31215 0.04943
O8 0.01251 0.22338 -0.15028
O9 0.10420 0.14657 -0.02467
O10 -0.10150 0.14214 0.02553
O11 0.00556 0.23181 0.14117
O12 -0.25538 -0.32646 -0.04157
K1 -0.02570 -0.03026 -0.00529
K2 0.01824 -0.02453 -0.02890
K3 -0.01856 -0.02320 0.02774
K4 -0.00666 0.01740 -0.02689
K5 0.02118 -0.02744 0.00314
K6 0.00615 0.01594 0.02993
Cr1 -0.01799 -0.01242 -0.00039
Cr2 0.00969 -0.01132 -0.00152
```

For the strain xx, ε∞ xx has the slope (2.546770 − 2.553982)/0.02 = -0.3606. The slope of the inverse is −ε∞⁻¹ (slope) ε∞⁻¹. Here and for the indices, ε∞ is the unstrained one of the permittivity's run, from a mesh of 3×3×2, whose xx, yy, zz, yz, xz and xy are 2.5502, 2.9814, 2.6428, 0.0000, 0.0106, 0.0000. With the light's pairs xx, yy, zz, yz, xz and xy as rows and the strains as columns, and averaged over the symmetry, p with the atoms held is:

```
 0.055   0.095   0.132   0.000  -0.002   0.000
 0.115  -0.165   0.080   0.000  -0.012   0.000
 0.118   0.036   0.044   0.000   0.002   0.000
 0.000   0.000   0.000  -0.070   0.000  -0.011
 0.000  -0.009   0.006   0.000  -0.039   0.000
 0.000   0.000   0.000  -0.004   0.000  -0.042
```

The strain's forces shift the atoms by the inverse of the force constants times those forces, and the Raman tensors turn the shifts into a further change of ε∞, 4π/V times their product. That adds:

```
 0.073   0.080   0.049   0.000  -0.003   0.000
 0.044   0.173   0.077   0.000  -0.008   0.000
 0.059   0.167   0.085   0.000  -0.011   0.000
 0.000   0.000   0.000   0.014   0.000   0.002
-0.003   0.007  -0.001   0.000   0.009   0.000
 0.000   0.000   0.000  -0.009   0.000  -0.001
```

So the whole tensor is:

```
 0.128   0.175   0.181   0.000  -0.006   0.000
 0.159   0.008   0.156   0.000  -0.020   0.000
 0.177   0.203   0.129   0.000  -0.009   0.000
 0.000   0.000   0.000  -0.056   0.000  -0.008
-0.003  -0.002   0.005   0.000  -0.030   0.000
 0.000   0.000   0.000  -0.013   0.000  -0.043
```

The strain yy was repeated from a mesh of 4×4×3, which returned these values of ε∞ for its two senses:

```
2.546090 2.998294 2.641316 0.000000 0.010947 0.000000
2.558428 2.968962 2.646329 0.000000 0.009801 0.000000
```

Its largest entry is p₃₂ = 0.203. The entries with the atoms held miss the crystal's symmetry by up to 0.0003, the tests of the frequencies move the ions' part by up to 0.0005, and an error of 0% in every Raman tensor, half of the largest change that the finer mesh made in a tensor's square, by up to 0.0008. That repeat moves its column by up to 0.0004. In quadrature, and rounded up, that is ±0.002. The cutoff and the size of the strains weren't tested.

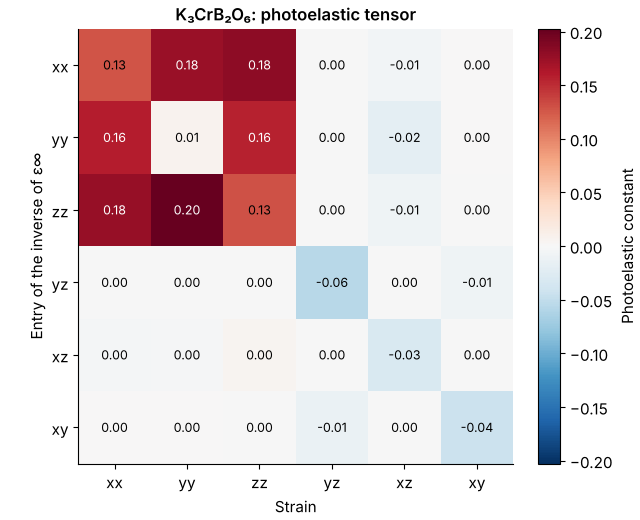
The photoelastic constants of polymorph S2 of K3CrB2O6, with the atoms free: the change of each entry of the inverse of ε∞ for each strain.

The same stresses and forces give the elastic constants in GPa, with the atoms free:

```
 90.5   49.2   40.7    0.0   -1.9    0.0
 49.2  110.4   35.1    0.0   13.4    0.0
 40.7   35.1   91.1    0.0    5.4    0.0
  0.0    0.0    0.0   34.0    0.0   -5.1
 -1.9   13.4    5.4    0.0   23.4    0.0
  0.0    0.0    0.0   -5.1    0.0   33.7
```

Their inverse gives the strains for a pressure of 1 GPa as -0.5048, -0.5078, -0.7008, 0.0000, 0.4112, 0.0000%. Through p, ε∞ then changes by 0.01840, 0.01796 and 0.02000 along x, y and z, and over 2n that is 0.00576, 0.00520 and 0.00615 in the index for each GPa.

Sound bends light in proportion to n⁶p²/ρv³. The density ρ is 2971 kg/m³, and the speed v of a compression along each axis, taken as √(C/ρ) with that axis's own constant, is 5520, 6096 and 5536 m/s. With the light's polarisation as rows and the sound's direction as columns, the figures in 10⁻¹⁵ s³/kg are:

```
0.54  0.76  1.08
1.34  0.00  1.29
1.15  1.13  0.61
```

That leaves out the coupling to shear waves along an axis of low symmetry.

The error bars are numerical, and rounded up. They leave out the functional's own error, which is usually the larger, and all effects of temperature.

These are this log's own runs. The modes and the unstrained crystal's tensors are from those of the earlier logs, whose wall times name their builds.

```
Our DFT code, r²SCAN+rVV10+U with spin, the stress and forces of a strained cell: 24 atoms (Cc at rest), 5×5×3 k-points, 500 eV, 21 s (median of 12 runs) on one NVIDIA H100 GPU
Our DFT code, HSE06 with spin, ε∞ of a strained cell: 24 atoms (Cc at rest), 3×3×2 k-points, 500 eV, 81 s (median of 12 runs) on one NVIDIA H100 GPU
Our DFT code, HSE06 with spin, ε∞ of a strained cell, from a finer mesh: 24 atoms (Cc at rest), 4×4×3 k-points, 500 eV, 3.3 min (median of 2 runs) on one NVIDIA H100 GPU
```
